# The statistical mechanics of KRb4Mg9Au4H27

The nominal charges in KRb4Mg9Au4H27 are K +1, Rb +1, Mg +2, Au +1 and H -1. This works out the orderings within each of its polymorphs, which polymorph is lowest at each temperature, and whether it would split into other compounds. These energies come from a learned interatomic potential, not from DFT, and are for static structures at zero pressure. Heights are in meV per atom above the lowest state that the search found. A structure is given by its space group, its conventional cell in Å and degrees, and one atom of each site, with its Wyckoff position and fractional coordinates. Wave vectors and meshes refer to the primitive cell that was calculated, which isn't always the one printed. An atom's neighbours are those within 1.2 times the distance of its nearest, with each distance scaled by the two atoms' covalent radii, and any within the sum of those radii.

## Exchanges

The energy in eV to exchange two atoms and relax, from the cheapest to the dearest exchange tried:
In S1, in a cell of 45 atoms: Mg with K, 0.65 to 2.44; Mg with Rb, 0.77 to 2.50; Mg with Au, 0.64 to 1.37; K with Rb, 0.02 to 0.16; K with Au, 0.87 to 1.86; Rb with Au, 0.71 to 1.62.
In S2, in a cell of 45 atoms: Mg with K, 0.68 to 2.62; Mg with Rb, 1.31 to 2.41; Mg with Au, 0.83 to 1.51; K with Rb, 0.01 to 0.16; K with Au, 1.45 to 1.48; Rb with Au, 0.35 to 1.88.
In S4, in a cell of 45 atoms: Mg with K, 0.49 to 1.96; Mg with Rb, 0.64 to 2.51; Mg with Au, 0.67 to 1.41; K with Rb, 0.05 to 0.10; K with Au, 0.90 to 1.82; Rb with Au, 1.14 to 2.36.
In S5, in a cell of 45 atoms: Mg with K, 0.55 to 2.21; Mg with Rb, 0.52 to 2.47; Mg with Au, 0.62 to 1.76; K with Rb, -0.01 to 0.09; K with Au, 0.99 to 1.37; Rb with Au, 0.56 to 1.98.
In S7, in a cell of 45 atoms: Mg with K, 0.60 to 2.32; Mg with Rb, 1.38 to 2.41; Mg with Au, 0.57 to 1.72; K with Rb, -0.03 to 0.13; K with Au, 1.05 to 1.94; Rb with Au, 0.85 to 1.92.
In S8, in a cell of 45 atoms: Mg with K, 0.10 to 1.96; Mg with Rb, 0.72 to 2.15; Mg with Au, 1.06 to 1.51; K with Rb, 0.04 to 0.11; K with Au, 0.87 to 1.87; Rb with Au, 0.40 to 1.49.
In S9, in a cell of 45 atoms: Mg with K, 0.68 to 2.17; Mg with Rb, 0.59 to 2.79; Mg with Au, 0.76 to 1.36; K with Rb, 0.08 to 0.17; K with Au, 1.24 to 1.70; Rb with Au, 0.43 to 2.12.
In S10, in a cell of 45 atoms: Mg with K, 0.36 to 2.03; Mg with Rb, 0.76 to 2.52; Mg with Au, 0.67 to 1.33; K with Rb, -0.04 to 0.05; K with Au, 0.85 to 1.67; Rb with Au, 1.00 to 1.96.
In S11, in a cell of 45 atoms: Mg with K, 0.90 to 2.18; Mg with Rb, 0.53 to 2.52; Mg with Au, 0.99 to 1.29; K with Rb, -0.05 to 0.04; K with Au, 1.19 to 1.39; Rb with Au, 0.35 to 2.51.
In S12, in a cell of 45 atoms: Mg with K, 0.05 to 1.70; Mg with Rb, 0.96 to 2.32; Mg with Au, 0.96 to 1.51; K with Rb, 0.02 to 0.12; K with Au, 1.00 to 2.22; Rb with Au, 0.72 to 2.09.
In S13, in a cell of 45 atoms: Mg with K, 0.40 to 1.97; Mg with Rb, 0.23 to 2.18; Mg with Au, 1.11 to 1.93; K with Rb, -0.04 to 0.07; K with Au, 0.84 to 1.62; Rb with Au, 0.55 to 1.98.
In S14, in a cell of 45 atoms: Mg with K, 0.47 to 2.31; Mg with Rb, 0.72 to 2.60; Mg with Au, 0.92 to 1.44; K with Rb, 0.02 to 0.15; K with Au, 1.38 to 1.45; Rb with Au, 0.14 to 2.16.
In S3944, in a cell of 45 atoms: Mg with K, -0.21 to 0.99; Mg with Rb, -0.66 to 0.56; Mg with Au, -0.14 to 0.75; K with Rb, -0.02 to 0.00; K with Au, 0.00 to 0.88; Rb with Au, -0.39 to 1.59.

## Framework F1

Framework F1 was taken from state S1. In its cell of 45 atoms, K, Rb and Au share sites, which gives 630 arrangements. With the shared sites taken as alike it has space group P1, and 1 symmetry operations map the cell on itself. Symmetry leaves 630 distinct ones, and all were relaxed. In 624 the atoms left the framework as they relaxed. Most random orderings don't keep this framework.

At 300 K, kT = 0.02585 eV. For F1, the 10 largest terms g exp(−ΔE/kT), with ΔE in eV for the cell of 45 atoms above its lowest ordering, and g the number of arrangements that an ordering stands for:
1 × exp(−0.0000/0.02585) = 1
1 × exp(−0.0192/0.02585) = 0.4764
1 × exp(−0.0438/0.02585) = 0.1835
1 × exp(−0.1131/0.02585) = 0.0126
1 × exp(−0.1473/0.02585) = 0.003355
1 × exp(−0.1621/0.02585) = 0.001889
1 × exp(−0.2384/0.02585) = 9.9e-05
1 × exp(−0.2713/0.02585) = 2.774e-05
1 × exp(−0.2871/0.02585) = 1.503e-05
1 × exp(−0.4532/0.02585) = 2.432e-08
The other 620 orderings add 4.652e-08.
Z = 1.678, so F = −kT ln Z = -0.0134 eV for the cell, or -0.30 meV/atom. The mean ΔE is 0.0116 eV, so S = ln Z + ⟨ΔE⟩/kT = 0.518 + 0.448 = 0.966 k for the cell, against ln 630 = 6.446 k for a random arrangement.

At 900 K, kT = 0.07756 eV. For F1, the 10 largest terms g exp(−ΔE/kT), with ΔE in eV for the cell of 45 atoms above its lowest ordering, and g the number of arrangements that an ordering stands for:
1 × exp(−0.0000/0.07756) = 1
1 × exp(−0.0192/0.07756) = 0.781
1 × exp(−0.0438/0.07756) = 0.5683
1 × exp(−0.1131/0.07756) = 0.2327
1 × exp(−0.1473/0.07756) = 0.1497
1 × exp(−0.1621/0.07756) = 0.1236
1 × exp(−0.2384/0.07756) = 0.04626
1 × exp(−0.2713/0.07756) = 0.03027
1 × exp(−0.2871/0.07756) = 0.02468
1 × exp(−0.4532/0.07756) = 0.002897
The other 620 orderings add 0.0125.
Z = 2.972, so F = −kT ln Z = -0.0845 eV for the cell, or -1.88 meV/atom. The mean ΔE is 0.0480 eV, so S = ln Z + ⟨ΔE⟩/kT = 1.089 + 0.619 = 1.708 k for the cell, against ln 630 = 6.446 k for a random arrangement.

For F1 against temperature: the mean energy and the free energy of the arrangements (meV/atom above the lowest state, without vibrations), their entropy and heat capacity (k per atom), the lowest ordering's share, and the Warren–Cowley parameters of nearest shared sites (K-Rb, K-Au, Rb-Au), which are negative where unlike neighbours are commoner than by chance. Where the atoms' sizes differ much, that shell can miss the longer bonds, and since the parameters are normalised by the overall composition they can then pass their usual bounds. An ordering's symmetry copies count as arrangements here. A random arrangement's entropy is 0.143 k per atom.
100 K: E 0.0, F 0.0, S 0.008, C 0.013, lowest 90%, α 0.50 -0.57 -0.76
200 K: E +0.2, F -0.1, S 0.017, C 0.012, lowest 71%, α 0.52 -0.67 -0.73
300 K: E +0.3, F -0.3, S 0.021, C 0.012, lowest 60%, α 0.55 -0.71 -0.72
450 K: E +0.4, F -0.6, S 0.027, C 0.014, lowest 49%, α 0.56 -0.73 -0.71; 1.3% has left the framework
600 K: E +0.6, F -1.0, S 0.031, C 0.016, lowest 43%, α 0.56 -0.73 -0.70; 3.3% has left the framework
750 K: E +0.8, F -1.4, S 0.035, C 0.017, lowest 38%, α 0.54 -0.71 -0.69; 5.9% has left the framework
900 K: E +1.1, F -1.9, S 0.038, C 0.019, lowest 34%, α 0.53 -0.69 -0.67; 9.0% has left the framework
1050 K: E +1.3, F -2.4, S 0.041, C 0.021, lowest 30%, α 0.51 -0.66 -0.66; 12% has left the framework
1200 K: E +1.6, F -2.9, S 0.044, C 0.025, lowest 28%, α 0.48 -0.64 -0.64; 16% has left the framework
1500 K: E +2.4, F -4.2, S 0.051, C 0.036, lowest 23%, α 0.44 -0.59 -0.60; 23% has left the framework
1800 K: E +3.5, F -5.6, S 0.059, C 0.049, lowest 20%, α 0.39 -0.54 -0.56; 31% has left the framework

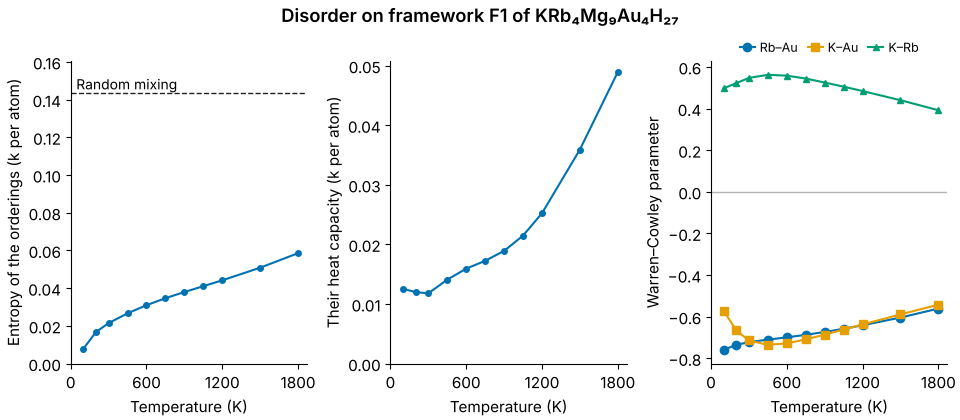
The orderings of framework F1 in equilibrium, without vibrations. Their entropy is 0.021 k per atom at 300 K and 0.038 at 900 K, against 0.143 for random mixing. A negative Warren–Cowley parameter means that unlike neighbours are commoner than by chance; up to 31% of the weight is on orderings that left the framework.

The lowest ordering of F1:
P1; a 8.710, b 9.451, c 9.598, α 106.0, β 117.0, γ 92.2
K 0.925 0.114 0.428
Rb 0.460 0.137 0.534
Rb 0.291 0.299 0.176
Rb 0.132 0.485 0.827
Rb 0.772 0.325 0.122
Mg 0.545 0.885 0.018
Mg 0.879 0.881 0.017
Mg 0.215 0.885 0.020
Mg 0.812 0.724 0.229
Mg 0.151 0.731 0.239
Mg 0.486 0.728 0.239
Mg 0.183 0.785 0.619
Mg 0.500 0.719 0.619
Mg 0.841 0.793 0.626
H 0.699 0.738 0.004
H 0.451 0.485 0.542
H 0.744 0.021 0.068
H 0.039 0.738 0.009
H 0.824 0.588 0.641
H 0.064 0.016 0.042
H 0.371 0.741 0.011
H 0.156 0.286 0.406
H 0.400 0.020 0.052
H 0.965 0.598 0.207
H 0.952 0.301 0.931
H 0.995 0.878 0.251
H 0.289 0.595 0.192
H 0.644 0.258 0.357
H 0.334 0.880 0.254
H 0.626 0.590 0.200
H 0.402 0.305 0.940
H 0.664 0.876 0.253
H 0.433 0.835 0.780
H 0.089 0.554 0.544
H 0.290 0.797 0.480
H 0.743 0.815 0.775
H 0.825 0.998 0.613
H 0.591 0.754 0.475
H 0.089 0.808 0.774
H 0.175 0.000 0.628
H 0.933 0.778 0.473
Au 0.729 0.425 0.494
Au 0.248 0.479 0.520
Au 0.290 0.148 0.792
Au 0.897 0.145 0.781
Rb has 6 to 8 H at 2.69–3.33 Å (uncounted ones from 3.24); K has 7 H at 2.66–2.92 Å; Mg has 5 or 6 H at 1.87–2.10 Å; Au has 2 or 3 H at 1.62–1.78 Å.
Volume 14.77 Å³/atom. Energy 0.0 meV/atom.

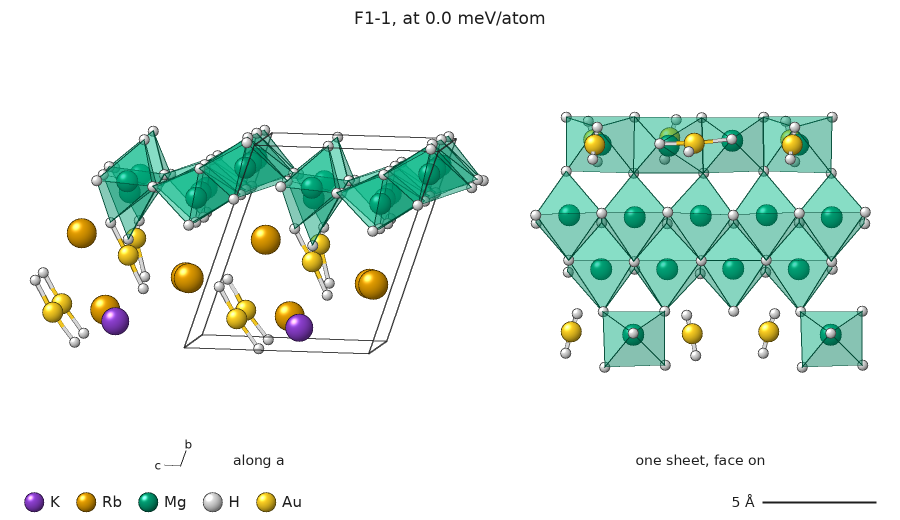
F1-1, at 0.0 meV/atom, seen along a (left) and as one sheet, face on (right), with its conventional cell outlined. Polyhedra are drawn round Mg, and the bonds of Rb and K are left out.

The special quasirandom structure of F1, relaxed:
P1; a 8.741, b 9.516, c 10.294, α 100.5, β 101.8, γ 117.0
K 0.961 0.669 0.551
Rb 0.604 0.975 0.721
Rb 0.085 0.566 0.912
Rb 0.549 0.430 0.960
Rb 0.020 0.189 0.484
Mg 0.517 0.973 0.103
Mg 0.205 0.996 0.126
Mg 0.850 0.986 0.117
Mg 0.295 0.777 0.290
Mg 0.955 0.776 0.263
Mg 0.620 0.772 0.273
Mg 0.882 0.372 0.176
Mg 0.587 0.279 0.311
Mg 0.261 0.386 0.208
H 0.430 0.037 0.269
H 0.624 0.359 0.540
H 0.296 0.934 0.991
H 0.061 0.005 0.247
H 0.317 0.452 0.418
H 0.001 0.004 0.994
H 0.725 0.998 0.250
H 0.414 0.428 0.685
H 0.645 0.951 0.986
H 0.171 0.821 0.406
H 0.959 0.047 0.696
H 0.106 0.775 0.147
H 0.847 0.824 0.394
H 0.267 0.692 0.713
H 0.748 0.760 0.128
H 0.518 0.828 0.409
H 0.804 0.646 0.749
H 0.408 0.766 0.142
H 0.621 0.210 0.140
H 0.844 0.360 0.377
H 0.829 0.545 0.229
H 0.342 0.228 0.174
H 0.196 0.350 0.993
H 0.486 0.543 0.209
H 0.998 0.231 0.185
H 0.817 0.337 0.983
H 0.156 0.534 0.225
Au 0.341 0.562 0.696
Au 0.472 0.410 0.492
Au 0.900 0.823 0.869
Au 0.074 0.193 0.845
Rb has 4 to 8 H at 2.72–3.25 Å; K has 7 H at 2.67–3.08 Å; Mg has 5 or 6 H at 1.84–2.25 Å (uncounted ones from 2.28); Au has 2 H at 1.61–1.66 Å.
Volume 15.75 Å³/atom. Energy +24.8 meV/atom.

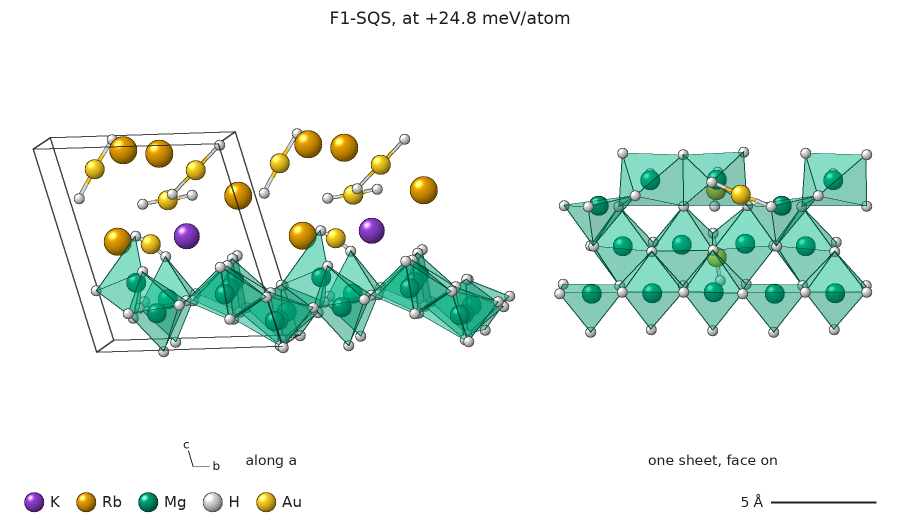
F1-SQS, at +24.8 meV/atom, seen along a (left) and as one sheet, face on (right), with its conventional cell outlined. Polyhedra are drawn round Mg, and the bonds of Rb and K are left out.

## Competing phases

315 phases of these elements were relaxed in the same potential. They are known or predicted structures, some with an element swapped. The lowest mixture of them with the composition KRb4Mg9Au4H27, by shares of the atoms, with formation energies in eV per atom:
0.1778 of MgAu (Pm-3m), -0.5398
0.1111 of KMgH3 (Pm-3m), -0.3353
0.4444 of RbMgH3 (P63/mmc), -0.3167
0.2667 of H2 (Cmce), -0.0003
The mixture's formation energy is -0.2741 and that of the lowest state of KRb4Mg9Au4H27 is -0.1854 eV per atom, so the crystal lies 88.6 meV/atom above the mixture at 0 K, without zero-point energy. At 0 K in this potential, KRb4Mg9Au4H27 is unstable against decomposition into MgAu, KMgH3, RbMgH3 and H2. A competing phase that the list lacks would raise that height.

Other phases, with the space group that each started in, its formation energy in eV per atom and its height in meV per atom above that mixture's plane, which isn't unique, as the mixture has fewer phases than elements:
MgAu3 (Cmcm) -0.368, 0
H2 (P63/mmc) 0.000, 0
H2 (I4/mmm) 0.000, +1
Mg3Au8 (C2/m) -0.382, +2
MgAu2 (Cmcm) -0.421, +5
Mg13Au41 (P63/mcm) -0.356, +5
MgAu3 (P63/mmc) -0.363, +5
MgAu3 (I4/mmm) -0.362, +6
RbMgH3 (Pm-3m) -0.310, +7
Mg2Au3 (I4/mmm) -0.463, +8
RbMgH3 (R-3m) -0.308, +8
Mg3Au4 (R-3) -0.481, +9
Rb4Mg3H10 (Cmce) -0.310, +10
Mg3Au4 (I4/mmm) -0.480, +11
Mg3Au5 (Cmmm) -0.443, +11
K4Mg3H10 (I4/mmm) -0.331, +12
Mg3Au5 (P4/mmm) -0.440, +14
Mg3Au7 (C2/m) -0.388, +14
Rb3Mg2H7 (I4/mmm) -0.307, +15
K3Mg2H7 (I4/mmm) -0.329, +16
Mg3Au10 (P63/m) -0.338, +16
MgAu2 (C2/c) -0.406, +19
MgAu2 (I4/mmm) -0.404, +21
Rb2MgH4 (I4/mmm) -0.305, +22
K2MgH4 (I4/mmm) -0.324, +28
KMgH3 (R-3m) -0.303, +32
RbH2Au (I4/mcm) -0.191, +33
MgAu4 (I4/m) -0.294, +39
Mg2Au5 (C2/c) -0.352, +40
MgH2 (P42/mnm) -0.253, +42
Rb2Mg3H8 (C2/m) -0.269, +42
MgH2 (Pbcn) -0.251, +44
K2Mg3H8 (C2/m) -0.282, +44
RbH3Au (I4/mmm) -0.133, +46
Mg2Au9 (C2/m) -0.272, +49
Mg3Au13 (P4mm) -0.275, +50
Rb2MgH4 (Pnma) -0.276, +50
MgAu (Pnma) -0.487, +53
MgAu (P213) -0.484, +56
Rb3MgH5 (P4/ncc) -0.271, +61
Rb3MgH5 (I4/mcm) -0.271, +61
MgAu (P21/m) -0.477, +63
MgAu5 (Cmmm) -0.247, +64
Mg4Au5 (P63/mcm) -0.437, +65
RbH2Au (Pnma) -0.156, +68
KH3Au (I4/mmm) -0.121, +77
MgH2 (Pa-3) -0.217, +77
Rb2H5Au (I4mm) -0.120, +79
MgAu6 (C2/m) -0.213, +81
Mg6Au5 (C2/m) -0.489, +82
MgAu5 (P-62m) -0.229, +82
KH2Au (Cmc21) -0.164, +83
K2MgH4 (Pnma) -0.269, +83
Mg5Au6 (C2/m) -0.424, +85
MgAu5 (R32) -0.225, +86
K3MgH5 (I4/mcm) -0.271, +92
MgAu7 (I4/mmm) -0.188, +95
KH2Au (R-3m) -0.152, +95
K2H5Au (I4mm) -0.125, +98
Mg4Au3 (R-3m) -0.489, +100
MgAu8 (C2/m) -0.166, +107
Rb2H3Au (C2/c) -0.156, +110
KMg4Au5 (P4/mmm) -0.418, +113
Rb3H4Au (Pmmn) -0.172, +115
MgAu7 (Fm-3m) -0.164, +118
Rb2MgH4 (Pnma) -0.207, +119
MgAu10 (C2/m) -0.137, +122
RbH (Fm-3m) -0.226, +124
KRb5H6 (C2/m) -0.229, +128
Mg5Au4 (P21/c) -0.449, +128
KRb4H5 (R-3m) -0.230, +129
MgAu11 (Cmmm) -0.124, +130
K2H3Au (C2/c) -0.167, +130
KRb3H4 (Cmmm) -0.230, +131
KRb2H3 (Immm) -0.233, +133
K3Rb5H8 (R-3m) -0.234, +134
K3H4Au (Pmmn) -0.188, +134
KRbH2 (R-3m) -0.238, +135
KH (Fm-3m) -0.260, +136
KH2 (C2/m) -0.128, +136
K5Rb3H8 (R-3m) -0.242, +137
K2RbH3 (Immm) -0.244, +137
K4RbH5 (C2/m) -0.250, +137
K5RbH6 (C2/m) -0.251, +138
K3RbH4 (I4/mmm) -0.246, +139
Mg3Au2 (P-3m1) -0.469, +140
Rb3H4Au2 (C2/c) -0.123, +154
Mg5Au3 (I4/mcm) -0.472, +154
RbHAu (P2/m) -0.144, +154
Mg2Au13 (P-1) -0.126, +162
K3Rb2H5 (C2/m) -0.213, +165
RbH (Pm-3m) -0.185, +165
Mg3Au2 (R-3) -0.439, +169
KAu5 (P6/mmm) -0.120, +176
Rb2H2Au (I4/mmm) -0.140, +179
KRbAu10 (Pmmm) -0.105, +183
KHAu (C2/m) -0.144, +186
RbAu5 (P6/mmm) -0.091, +189
K2Au7 (R-3m) -0.139, +190
Mg5Au3 (I4/mcm) -0.435, +191
Rb6H5Au (C2/m) -0.173, +194
Au (Fm-3m) 0.000, +196
Au (Immm) 0.000, +196
KAu3 (R-3m) -0.145, +200
KH (Pm-3m) -0.195, +201
Mg2Au (Pnma) -0.450, +204
Au (P63/mmc) 0.009, +205
Au (Cmcm) 0.009, +205
K2RbAu9 (R-3m) -0.127, +211
KAu2 (P63/mmc) -0.182, +213
Rb3Au7 (Cmmm) -0.133, +214
KAu2 (Fd-3m) -0.178, +217
Rb2Au7 (R-3m) -0.091, +218
KRb2Au7 (Cmmm) -0.137, +219
K3RbAu8 (P3m1) -0.162, +226
KRb2Au7 (Amm2) -0.127, +230
RbAu3 (C2/m) -0.087, +235
Rb6H5 (C2/m) -0.146, +236
Rb2Au3 (Immm) -0.158, +240
Rb2Au3 (Cmce) -0.155, +242
Rb4H3 (R-3m) -0.156, +243
K2RbAu7 (Cmmm) -0.121, +245
Rb2Au17 (R-3m) -0.004, +245
K3Au7 (Cmmm) -0.127, +249
KRbAu3 (Imm2) -0.165, +251
Rb2HAu (Cmcm) -0.147, +252
K2Au3 (Cmce) -0.183, +252
RbAu2 (P63/mmc) -0.111, +253
K2Au3 (Immm) -0.181, +254
KAu12 (I4/mmm) 0.012, +254
Rb5H4 (I4/m) -0.130, +258
K6H5 (C2/m) -0.172, +260
Mg2Au (I4/mmm) -0.383, +271
Rb3Au4 (Cmcm) -0.132, +280
Mg5Au2 (Ibam) -0.399, +288
RbAu2 (C2/m) -0.071, +292
Mg5Au2 (C2/c) -0.392, +295
K3Au4 (Cmcm) -0.146, +306
RbAu (P63/mmc) -0.141, +306
RbAu (Cmcm) -0.134, +314
Mg7Au3 (P63mc) -0.359, +318
RbAu (Pm-3m) -0.123, +324
Rb5Au6 (Cmmm) -0.100, +325
Mg3Au (P-3c1) -0.384, +328
Mg3Au (P63cm) -0.384, +328
KRb5Au6 (Immm) -0.119, +336
KRb4Au5 (P4/mmm) -0.120, +337
KRbAu2 (Amm2) -0.129, +342
KRb3Au4 (Pmmm) -0.117, +343
Mg3Au (P63/mmc) -0.369, +343
Rb5Au4 (P21/c) -0.128, +348
KAu (P63/mmc) -0.145, +350
Rb5Au4 (C2/m) -0.117, +359
KAu (Cmcm) -0.133, +362
KRbAu2 (Fm-3m) -0.109, +362
K3Rb2Au4 (P21/c) -0.141, +366
K4RbAu5 (P4/mmm) -0.114, +371
K3RbAu4 (R-3m) -0.110, +373
Rb7HAu4 (C2/m) -0.095, +378
KAu (Pm-3m) -0.113, +382
Rb4Au3 (R-3m) -0.091, +392
K5Au4 (P21/c) -0.130, +397
K5Au4 (C2/m) -0.126, +401
KRb2Au2 (Immm) -0.110, +407
Rb5Au3 (P4/ncc) -0.103, +408
Rb3Au2 (I4/mmm) -0.090, +408
K2Rb2Au3 (Cmmm) -0.098, +412
KRb7Au6 (R3) -0.078, +413
KRb3Au3 (R-3m) -0.082, +415
K6Au5 (Immm) -0.105, +416
Rb6Au5 (C2/m) -0.052, +418
K3Rb3Au4 (Amm2) -0.099, +427
K2RbAu2 (Immm) -0.109, +427
K2Rb5Au5 (R-3m) -0.078, +428
K3Au2 (C2/c) -0.126, +428
K4Au3 (P-3) -0.108, +429
KRb8Au6 (R-3) -0.072, +432
K3Au2 (Immm) -0.117, +437
Rb7Au5 (C2/m) -0.048, +441
KRb4Au3 (Pmm2) -0.078, +445
K2Rb3Au3 (P63/mcm) -0.081, +453
K4RbAu4 (P42/n) -0.062, +455
K5Au3 (P4/ncc) -0.113, +456
K5Rb5Au6 (Amm2) -0.082, +458
KRb3Au2 (C2/m) -0.084, +464
K3Rb2Au3 (P63/mcm) -0.081, +465
Rb2Au (I4/mmm) -0.067, +465
K7Au5 (I4mm) -0.076, +468
K8RbAu6 (R-3) -0.078, +470
Rb8Au5 (C2/m) -0.035, +471
KRb12Au7 (R-3) -0.057, +472
Rb7Au4 (P-6m2) -0.041, +475
K2Rb5Au4 (C2/m) -0.049, +484
Rb2Au (I4/mcm) -0.047, +485
K3RbAu2 (C2/m) -0.089, +489
KRb8Au5 (C2/m) -0.036, +490
KRb12Au6 (Im-3) -0.053, +492
K4Rb3Au4 (Immm) -0.057, +493
KRbAu (Cmcm) -0.066, +496
K4RbAu3 (Cmmm) -0.061, +497
Rb5Au2 (C2/c) -0.050, +505
K2Au (C2/m) -0.088, +506
Rb7Au3 (P63mc) -0.040, +509
K12RbAu7 (R-3) -0.061, +518
K7Au4 (P-6m2) -0.054, +522
KRb11Au5 (C2/m) -0.028, +529
KRb8Au4 (C2/m) -0.023, +529
Rb3Au (Cmcm) -0.045, +529
KRb6Au3 (P21/m) -0.027, +531
K4Rb5Au4 (I4/m) -0.041, +532
K2Au (I4/mcm) -0.061, +532
K2Rb3Au2 (C2/m) -0.046, +536
K4Rb3Au3 (I-43d) -0.048, +537
KRb4Au2 (R-3m) -0.029, +540
KRb7Au3 (Cm) -0.026, +545
K5Rb2Au3 (Cmc21) -0.048, +548
K3Rb2Au2 (C2/m) -0.047, +548
KRb2Au (Cmcm) -0.046, +551
KRb5Au2 (Immm) -0.029, +556
K12RbAu6 (Im-3) -0.040, +560
K5Au2 (C2/c) -0.060, +562
K4RbAu2 (P21/m) -0.043, +566
K7Au3 (P63mc) -0.046, +567
K2RbAu (Cmcm) -0.049, +571
Mg5Au (Cmcm) -0.196, +573
K11RbAu5 (C2/m) -0.036, +576
Rb4Au (Cmmm) -0.023, +576
K12RbAu5 (Immm) -0.040, +582
K3Au (Cmcm) -0.053, +590
K4Rb3Au2 (C2/c) -0.032, +597
KRb3Au (Cm) -0.018, +599
K8Au3 (Pm-3m) -0.025, +604
KRb7Au2 (Cmmm) 0.000, +608
K3RbAu (P-1) -0.040, +614
Rb13Au2 (P-1) -0.015, +617
K4Au (Ibam) -0.027, +646
K2Rb6Au (Fm-3m) -0.013, +652
K3Rb3Au (R-3) -0.014, +654
K4RbAu (C2/m) -0.023, +655
Mg13Au2 (P-1) -0.137, +655
K8Rb3Au2 (P2/m) -0.019, +660
K7Rb3Au2 (Cmmm) -0.008, +662
K7RbAu2 (Cmmm) 0.000, +664
K9Au2 (P21/c) -0.017, +667
K8RbAu2 (C2/m) -0.002, +673
K5Au (Pmma) -0.017, +676
Rb (Fm-3m) 0.000, +700
Rb (I4/mmm) 0.000, +700
Rb (Im-3m) 0.001, +700
Rb (P-1) 0.001, +700
K13Au2 (P-1) -0.005, +708
K14RbAu (Amm2) 0.022, +771
K (Fm-3m) 0.000, +792
K (R-3m) 0.001, +794
K (P63/mmc) 0.001, +794
K (Im-3m) 0.003, +795
Mg (P63/mmc) 0.000, +883
Mg (P63/mmc) 0.007, +890
Mg (Im-3m) 0.030, +913
Mg (I4/mmm) 0.030, +913
RbMg13 (Fm-3c) 0.054, +925
KMg13 (Fm-3c) 0.054, +931

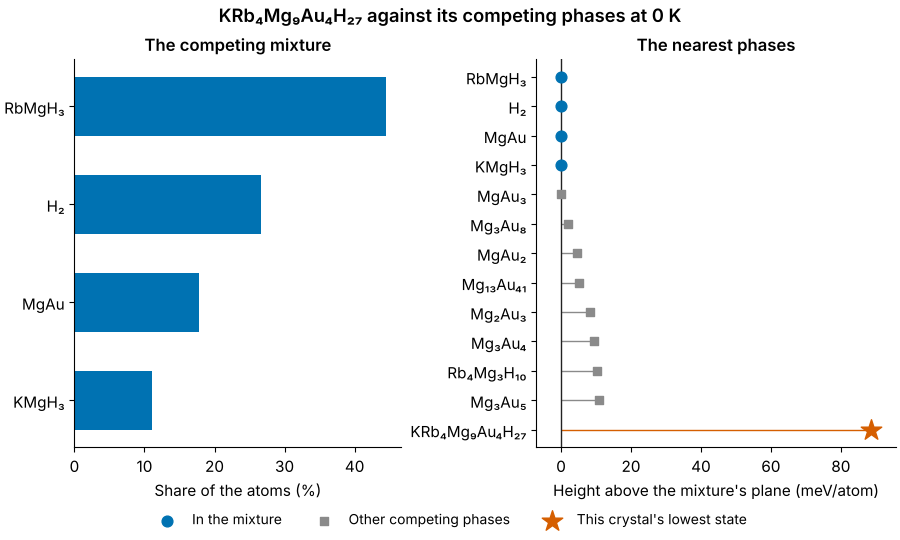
At 0 K the lowest state of KRb4Mg9Au4H27 lies 88.6 meV/atom above the lowest mixture of the competing phases that were tried, which by shares of the atoms is 44% RbMgH3, 27% H2, 18% MgAu and 11% KMgH3. On the right, the lowest form of each nearby phase is set against a plane through the mixture's energies. With fewer phases than elements that plane isn't unique, so the other phases' heights depend on its choice.

## The polymorphs against temperature

A polymorph is one ordered structure, or one framework with all its orderings, and states of nearly the same structure count as one. Its free energy is its static energy, with the free energy of its own orderings if it has any, plus harmonic vibrations, which for a framework are interpolated between those of up to three orderings. The symmetry copies of a framework's lowest ordering don't count as entropy in it, though some may remain where its symmetry wasn't found. Polymorphs don't mix: at each temperature the crystal takes the one of lowest free energy. The harmonic estimate flatters floppy frameworks, above all when hot, and knows nothing of melting. Orderings are worked out for only a few frameworks at most, so any other polymorph has no entropy of mixing, and its free energy is an upper bound.

The polymorphs in order of free energy at 300 K, with the space group (at a tolerance of its own, so it can differ from the other tables') and the volume in Å³/atom of the lowest state, and the energy in meV per atom above the products: static, and then the free energy at 100, 300, 600 and 900 K:
F1, P1, 14.77: +88.6; +113.3, +140.2, +193.2, +302.5 (orderings of one framework)
S5, P1, 14.83: +89.0; +113.9, +140.6, +193.5, +302.9 (its lowest state is S2)
S9, Cm, 14.73: +90.1; +114.7, +141.8, +195.4, +305.5
S4, P1, 14.75: +89.3; +114.8, +142.0, +196.0, +306.5
S8, P1, 14.91: +89.9; +115.1, +142.3, +196.2, +306.6
S15, P1, 15.03: +91.0; +116.0, +142.4, +194.8, +302.9 (its lowest state is S14)
S16, P1, 14.66: +91.0; +115.6, +142.8, +196.5, +306.7
S12, P1, 14.74: +90.6; +115.8, +143.2, +197.2, +307.7
S36, P1, 14.84: +92.0; +116.2, +143.3, +196.7, +306.6
S57, P1, 14.86: +93.2; +117.1, +143.5, +195.8, +304.6 (its lowest state is S56)
S47, P1, 14.86: +92.7; +116.9, +143.6, +195.8, +304.5
S54, P1, 14.81: +92.8; +117.1, +143.7, +196.0, +304.8 (its lowest state is S49)
S62, P1, 14.91: +93.4; +117.4, +143.8, +196.1, +304.8
F1-5, P1, 14.77: +91.5; +116.6, +143.8, +197.4, +307.4 (its lowest state is S23; vibrations borrowed from the most alike state)
S22, P1, 14.93: +91.5; +116.7, +143.9, +197.7, +307.8
S25, P1, 14.81: +91.6; +116.8, +144.0, +197.8, +308.1
S119, P1, 16.43: +96.0; +120.3, +145.5, +196.2, +303.3 (its lowest state is S118)
S142, P1, 16.29: +96.7; +120.7, +146.1, +196.8, +304.1
S265, P1, 14.41: +100.1; +120.2, +146.6, +197.8, +304.7
S395, P1, 14.41: +101.3; +121.4, +147.3, +197.7, +304.0 (its lowest state is S360)
S279, P1, 16.12: +100.2; +124.1, +148.7, +198.1, +304.1
S680, P1, 16.86: +105.8; +130.2, +155.5, +206.2, +313.6 (vibrations borrowed from the most alike state)
S1025, P1, 14.06: +110.8; +129.0, +155.9, +206.4, +312.4

Would KRb4Mg9Au4H27 split into other compounds? At each temperature in K, its lowest polymorph, that polymorph's free energy in meV per atom above the products', so that it splits where this is positive, and the reaction:
0 (static): S1, +88.6; KRb4Mg9Au4H27 → 4 MgAu + KMgH3 + 4 RbMgH3 + 12 H (as solid H2)
100: F1, +113.3; KRb4Mg9Au4H27 → 4 MgAu + KMgH3 + 4 RbMgH3 + 6 H2 (gas)
200: F1, +126.0; KRb4Mg9Au4H27 → 4 MgAu + KMgH3 + 4 RbMgH3 + 6 H2 (gas)
300: F1, +140.2; KRb4Mg9Au4H27 → 4 MgAu + KMgH3 + 4 RbMgH3 + 6 H2 (gas)
450: F1, +162.8; KRb4Mg9Au4H27 → 4 MgAu + KMgH3 + 4 RbMgH3 + 6 H2 (gas)
600: F1, +193.2; 6 KRb4Mg9Au4H27 → 19 Mg2Au + 5 MgAu + 3 K2MgH4 + 8 Rb3MgH5 + 55 H2 (gas)
The gases considered don't include K or Rb vapour, so the hot rows may put the products too high, and the crystal too stable.

The products are the lowest mixture of the competing phases at each temperature, as ordered harmonic solids or ideal gases at 1 bar. There are no liquids, so a temperature at which a gas appears is rough. They form no solid solutions, which flatters a hot crystal. Nothing here says how fast it would split.

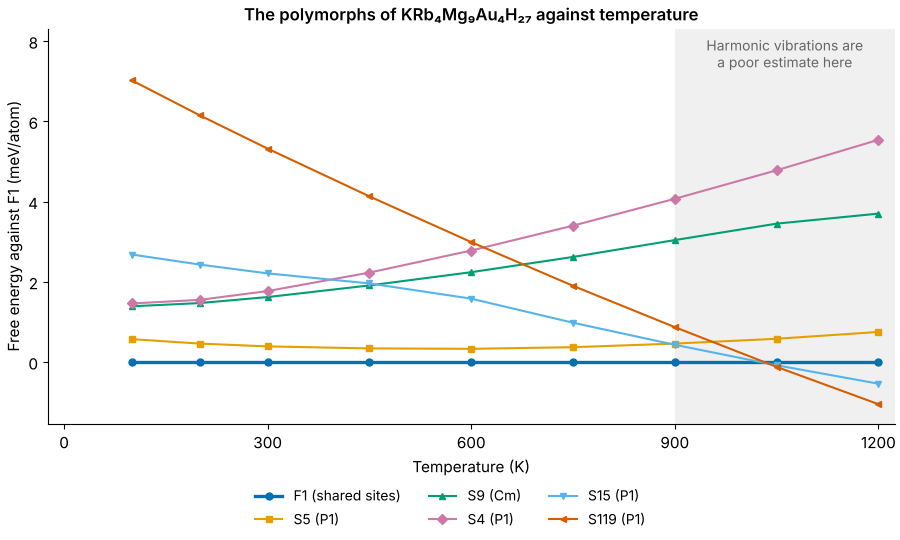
The free energies of the 6 polymorphs that come nearest to the lowest at some temperature up to 900 K, each with harmonic vibrations and any orderings of its own. The lowest is F1 from 100 to 900 K. The next is S5 at 300 K, 0.4 meV/atom higher, and S15 at 900 K, 0.4 meV/atom higher.

